# The statistical mechanics of TiRe6Si2O18

The nominal charges in TiRe6Si2O18 are Ti +4, Re +4, Si +4 and O -2. This works out the orderings within each of its polymorphs, which polymorph is lowest at each temperature, and whether it would split into other compounds. These energies come from a learned interatomic potential, not from DFT, and are for static structures at zero pressure. Heights are in meV per atom above the lowest state that the search found. A structure is given by its space group, its conventional cell in Å and degrees, and one atom of each site, with its Wyckoff position and fractional coordinates. Wave vectors and meshes refer to the primitive cell that was calculated, which isn't always the one printed. An atom's neighbours are those within 1.2 times the distance of its nearest, with each distance scaled by the two atoms' covalent radii, and any within the sum of those radii.

## Exchanges

The energy in eV to exchange two atoms and relax, from the cheapest to the dearest exchange tried:
In S1, in a cell of 54 atoms: Si with Ti, 0.85 to 1.04; Si with Re, 3.31 to 3.41; Ti with Re, 1.92 to 2.25.
In S2, in a cell of 54 atoms: Si with Ti, 0.00 to 0.09; Si with Re, 2.85 to 3.02; Ti with Re, 2.07 to 2.47.
In S8, in a cell of 54 atoms: Si with Ti, 1.70 to 1.79; Si with Re, 2.86 to 3.53; Ti with Re, 3.12 to 3.49.
In S10, in a cell of 54 atoms: Si with Ti, 1.65 to 1.73; Si with Re, 2.79 to 3.52; Ti with Re, 3.08 to 3.47.
In S11, in a cell of 54 atoms: Si with Ti, -0.99 to 0.05; Si with Re, 2.96 to 3.14; Ti with Re, 2.10 to 3.78.
In S12, in a cell of 54 atoms: Si with Ti, -0.99 to 0.12; Si with Re, 2.59 to 3.15; Ti with Re, 1.80 to 3.77.
In S21, in a cell of 54 atoms: Si with Ti, -1.11 to -0.12; Si with Re, 1.35 to 3.14; Ti with Re, 2.05 to 3.75.
In S22, in a cell of 54 atoms: Si with Ti, 0.15 to 0.77; Si with Re, 2.26 to 3.47; Ti with Re, 1.74 to 2.74.
In S27, in a cell of 54 atoms: Si with Ti, -0.14 to 0.19; Si with Re, 1.77 to 3.41; Ti with Re, 0.99 to 2.33.
In S32, in a cell of 54 atoms: Si with Ti, 0.36 to 0.45; Si with Re, 2.16 to 3.52; Ti with Re, 1.11 to 2.91.

## Framework F1

Framework F1 was taken from state S2. In its cell of 54 atoms, Si and Ti share sites, which gives 15 arrangements. With the shared sites taken as alike it has space group P-31m, and 24 symmetry operations map the cell on itself. Symmetry leaves 3 distinct ones, and all were relaxed.

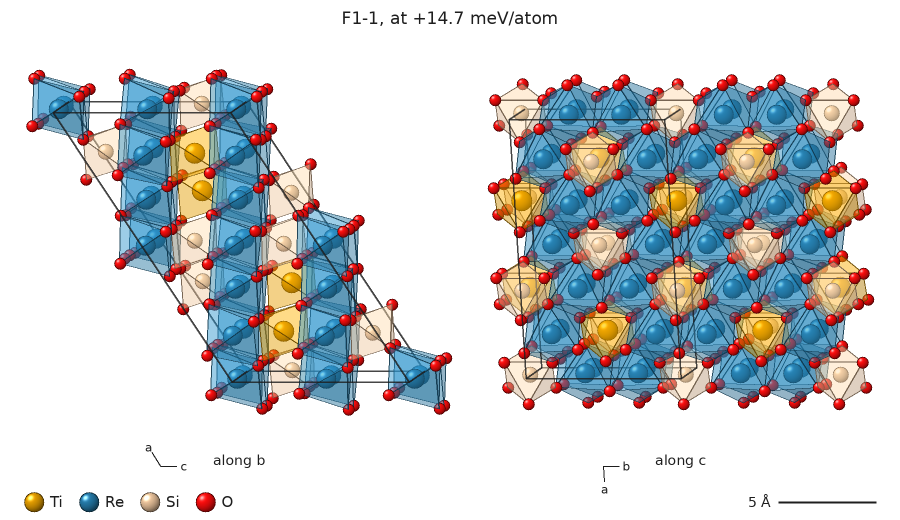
F1-1, at +14.7 meV/atom, seen along b (left) and along c (right), with its conventional cell outlined. Polyhedra are drawn round Ti, Re and Si.

The special quasirandom structure of F1, relaxed:
C2/m; a 16.634, b 8.020, c 9.176, α 90.0, β 123.4, γ 90.0
Ti 4i 0.830 0.500 0.081
Si 4i 0.505 0.500 0.755
Si 4i 0.664 0.000 0.414
Re 4g 0.500 0.830 0.000
Re 8j 0.665 0.666 0.174
Re 8j 0.835 0.835 0.344
Re 4h 0.500 0.168 0.500
O 8j 0.885 0.336 0.012
O 8j 0.548 0.654 0.185
O 4i 0.731 0.500 0.370
O 4i 0.606 0.500 0.975
O 8j 0.717 0.845 0.357
O 8j 0.887 0.654 0.524
O 4i 0.559 0.000 0.689
O 8j 0.778 0.666 0.155
O 8j 0.945 0.845 0.313
O 4i 0.724 0.500 0.846
O 4i 0.599 0.500 0.459
O 4i 0.561 0.000 0.196
Ti has 6 O at 1.89–1.90 Å; Re has 6 O at 1.97–2.03 Å; Si has 6 O at 1.76–1.78 Å; Re–Re contacts of 2.65–2.72 Å.
Volume 9.47 Å³/atom. Energy +14.7 meV/atom.

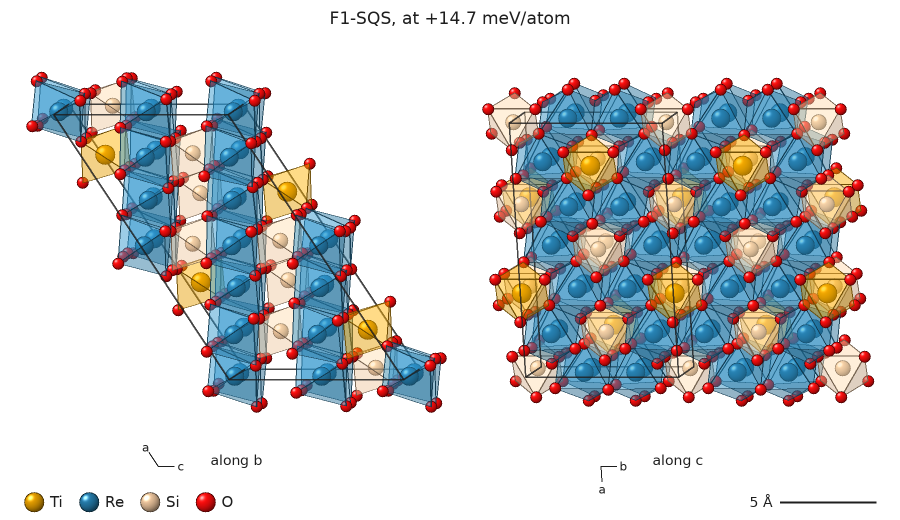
F1-SQS, at +14.7 meV/atom, seen along b (left) and along c (right), with its conventional cell outlined. Polyhedra are drawn round Ti, Re and Si.

## Framework F2

Framework F2 was taken from state S22. In its cell of 54 atoms, Si and Ti share sites, which gives 15 arrangements. With the shared sites taken as alike it has space group R3, and 3 symmetry operations map the cell on itself. Symmetry leaves 15 distinct ones, and all were relaxed.

At 300 K, kT = 0.02585 eV. For F2, the 10 largest terms g exp(−ΔE/kT), with ΔE in eV for the cell of 54 atoms above its lowest ordering, and g the number of arrangements that an ordering stands for:
1 × exp(−0.0000/0.02585) = 1
1 × exp(−0.0014/0.02585) = 0.9491
1 × exp(−0.0042/0.02585) = 0.8514
1 × exp(−0.0896/0.02585) = 0.0312
1 × exp(−0.1523/0.02585) = 0.002766
1 × exp(−0.5971/0.02585) = 9.322e-11
1 × exp(−0.6003/0.02585) = 8.224e-11
1 × exp(−0.6014/0.02585) = 7.888e-11
1 × exp(−0.6843/0.02585) = 3.188e-12
1 × exp(−0.6860/0.02585) = 2.988e-12
The other 5 orderings add 2.667e-12.
Z = 2.835, so F = −kT ln Z = -0.0269 eV for the cell, or -0.50 meV/atom. The mean ΔE is 0.0028 eV, so S = ln Z + ⟨ΔE⟩/kT = 1.042 + 0.110 = 1.152 k for the cell, against ln 15 = 2.708 k for a random arrangement.

At 900 K, kT = 0.07756 eV. For F2, the 10 largest terms g exp(−ΔE/kT), with ΔE in eV for the cell of 54 atoms above its lowest ordering, and g the number of arrangements that an ordering stands for:
1 × exp(−0.0000/0.07756) = 1
1 × exp(−0.0014/0.07756) = 0.9827
1 × exp(−0.0042/0.07756) = 0.9478
1 × exp(−0.0896/0.07756) = 0.3148
1 × exp(−0.1523/0.07756) = 0.1404
1 × exp(−0.5971/0.07756) = 0.0004534
1 × exp(−0.6003/0.07756) = 0.0004349
1 × exp(−0.6014/0.07756) = 0.0004289
1 × exp(−0.6843/0.07756) = 0.0001472
1 × exp(−0.6860/0.07756) = 0.000144
The other 5 orderings add 0.0002892.
Z = 3.388, so F = −kT ln Z = -0.0946 eV for the cell, or -1.75 meV/atom. The mean ΔE is 0.0166 eV, so S = ln Z + ⟨ΔE⟩/kT = 1.220 + 0.213 = 1.434 k for the cell, against ln 15 = 2.708 k for a random arrangement.

For F2 against temperature: the mean energy and the free energy of the arrangements (meV/atom above the lowest state, without vibrations), their entropy and heat capacity (k per atom), the lowest ordering's share, and the Warren–Cowley parameters of nearest shared sites (Si-Ti), which are negative where unlike neighbours are commoner than by chance. Where the atoms' sizes differ much, that shell can miss the longer bonds, and since the parameters are normalised by the overall composition they can then pass their usual bounds. An ordering's symmetry copies count as arrangements here. A random arrangement's entropy is 0.050 k per atom.
100 K: E +21.5, F +21.4, S 0.020, C 0.001, lowest 40%, α 0.71
200 K: E +21.6, F +21.2, S 0.020, C 0.001, lowest 37%, α 0.71
300 K: E +21.6, F +21.0, S 0.021, C 0.003, lowest 35%, α 0.71
450 K: E +21.6, F +20.7, S 0.023, C 0.005, lowest 34%, α 0.71
600 K: E +21.7, F +20.4, S 0.024, C 0.005, lowest 32%, α 0.72
750 K: E +21.8, F +20.1, S 0.026, C 0.005, lowest 31%, α 0.72
900 K: E +21.8, F +19.8, S 0.027, C 0.005, lowest 30%, α 0.73
1050 K: E +21.9, F +19.4, S 0.027, C 0.005, lowest 29%, α 0.73
1200 K: E +22.0, F +19.1, S 0.028, C 0.006, lowest 28%, α 0.73
1500 K: E +22.2, F +18.3, S 0.030, C 0.009, lowest 26%, α 0.74
1800 K: E +22.4, F +17.5, S 0.032, C 0.011, lowest 25%, α 0.74

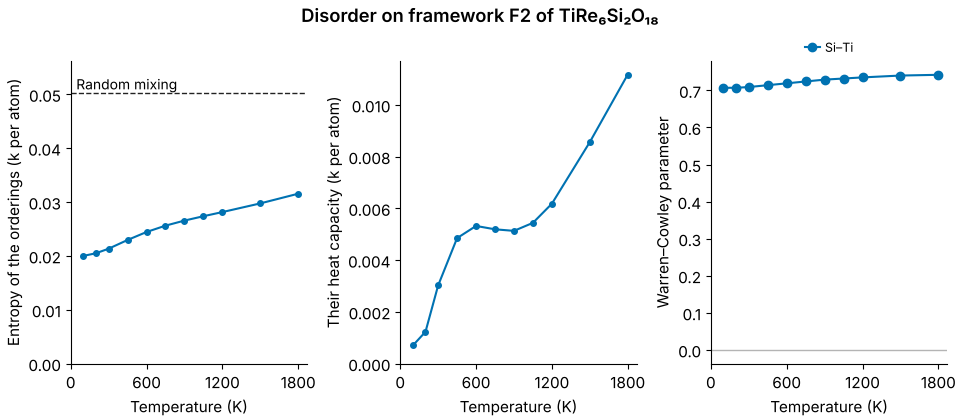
The orderings of framework F2 in equilibrium, without vibrations. Their entropy is 0.021 k per atom at 300 K and 0.027 at 900 K, against 0.050 for random mixing. A negative Warren–Cowley parameter means that unlike neighbours are commoner than by chance.

The lowest ordering of F2:
R3; a 4.619, b 4.619, c 83.354, α 90.0, β 90.0, γ 120.0
Ti 3a 0.667 0.333 0.160
Ti 3a 0.667 0.333 0.325
Si 3a 0.667 0.333 0.216
Si 3a 0.667 0.333 0.269
Si 3a 0.667 0.333 0.050
Si 3a 0.667 0.333 0.104
Re 3a 0.000 0.000 0.243
Re 3a 0.000 0.000 0.296
Re 3a 0.000 0.000 0.189
Re 3a 0.333 0.667 0.296
Re 3a 0.333 0.667 0.243
Re 3a 0.333 0.667 0.189
Re 3a 0.000 0.000 0.077
Re 3a 0.000 0.000 0.130
Re 3a 0.000 0.000 0.024
Re 3a 0.333 0.667 0.130
Re 3a 0.333 0.667 0.077
Re 3a 0.333 0.667 0.023
O 9b 0.667 0.660 0.174
O 9b 0.975 0.334 0.282
O 9b 0.356 0.023 0.228
O 9b 0.667 0.023 0.257
O 9b 0.667 0.025 0.204
O 9b 0.668 0.007 0.311
O 9b 0.676 0.676 0.008
O 9b 0.974 0.333 0.116
O 9b 0.356 0.023 0.062
O 9b 0.667 0.023 0.091
O 9b 0.661 0.025 0.038
O 9b 0.667 0.006 0.145
Ti has 6 O at 1.92–1.99 Å; Re has 6 O at 1.99–2.03 Å; Si has 6 O at 1.74–1.77 Å; Ti–Re contacts of 2.66 Å; Re–Re contacts of 2.67 Å.
Volume 9.51 Å³/atom. Energy +21.5 meV/atom.

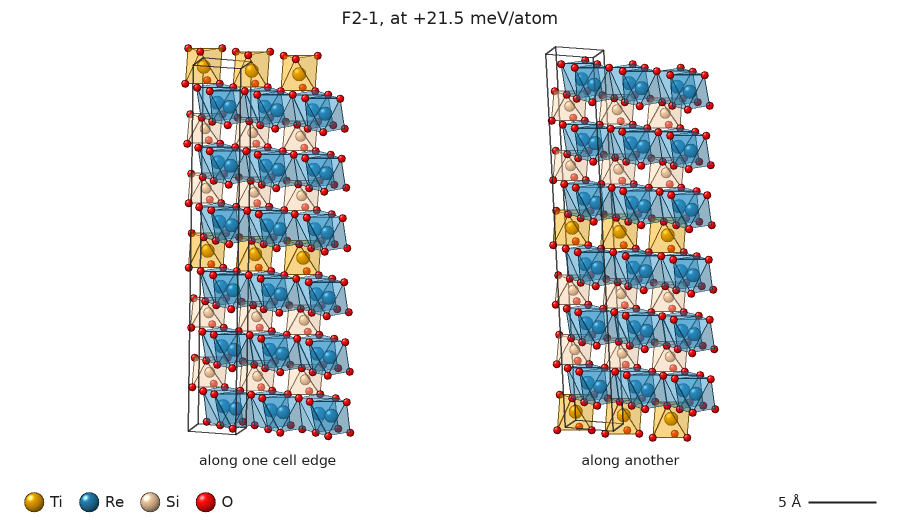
F2-1, at +21.5 meV/atom, seen along one cell edge (left) and along another (right), with its smallest cell outlined. Polyhedra are drawn round Ti, Re and Si where four to nine neighbours enclose it.

The special quasirandom structure of F2, relaxed:
R3; a 4.619, b 4.619, c 83.607, α 90.0, β 90.0, γ 120.0
Ti 3a 0.000 0.000 0.119
Ti 3a 0.000 0.000 0.285
Si 3a 0.000 0.000 0.064
Si 3a 0.000 0.000 0.175
Si 3a 0.000 0.000 0.229
Si 3a 0.000 0.000 0.011
Re 3a 0.667 0.333 0.090
Re 3a 0.667 0.333 0.037
Re 3a 0.667 0.333 0.149
Re 3a 0.333 0.667 0.037
Re 3a 0.333 0.667 0.090
Re 3a 0.333 0.667 0.149
Re 3a 0.667 0.333 0.255
Re 3a 0.667 0.333 0.202
Re 3a 0.667 0.333 0.313
Re 3a 0.333 0.667 0.202
Re 3a 0.333 0.667 0.255
Re 3a 0.333 0.667 0.315
O 9b 0.693 0.692 0.163
O 9b 0.310 0.000 0.051
O 9b 0.000 0.327 0.105
O 9b 0.308 0.308 0.076
O 9b 0.327 0.327 0.134
O 9b 0.312 0.312 0.022
O 9b 0.674 0.643 0.330
O 9b 0.311 0.000 0.216
O 9b 0.000 0.328 0.270
O 9b 0.308 0.308 0.241
O 9b 0.313 0.325 0.299
O 9b 0.311 0.310 0.188
Ti has 6 O at 1.91–1.94 Å; Re has 6 O at 1.97–2.04 Å; Si has 6 O at 1.74–1.82 Å; Re–Re contacts of 2.67–2.68 Å.
Volume 9.54 Å³/atom. Energy +35.8 meV/atom.

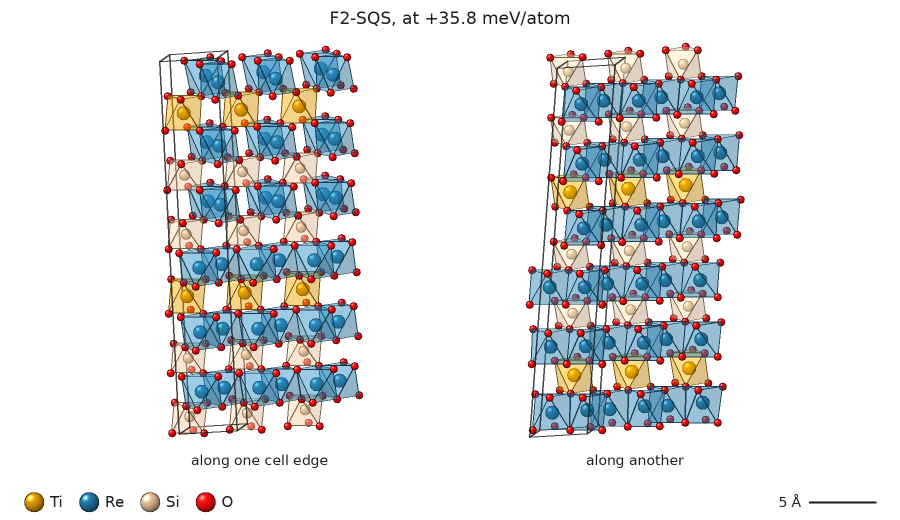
F2-SQS, at +35.8 meV/atom, seen along one cell edge (left) and along another (right), with its smallest cell outlined. Polyhedra are drawn round Ti, Re and Si where four to nine neighbours enclose it.

## Framework F3

Framework F3 was taken from state S32. In its cell of 54 atoms, Si and Ti share sites, which gives 15 arrangements. With the shared sites taken as alike it has space group C2/m, and 4 symmetry operations map the cell on itself. Symmetry leaves 9 distinct ones, and all were relaxed.

At 300 K, kT = 0.02585 eV. For F3, the 9 largest terms g exp(−ΔE/kT), with ΔE in eV for the cell of 54 atoms above its lowest ordering, and g the number of arrangements that an ordering stands for:
1 × exp(−0.0000/0.02585) = 1
2 × exp(−0.3580/0.02585) = 1.934e-06
2 × exp(−0.3602/0.02585) = 1.776e-06
2 × exp(−0.3613/0.02585) = 1.707e-06
2 × exp(−0.4554/0.02585) = 4.477e-08
2 × exp(−0.6767/0.02585) = 8.561e-12
1 × exp(−0.6717/0.02585) = 5.209e-12
2 × exp(−0.7697/0.02585) = 2.351e-13
1 × exp(−0.7821/0.02585) = 7.271e-14
Z = 1, so F = −kT ln Z = 0.0000 eV for the cell, or 0.00 meV/atom. The mean ΔE is 0.0000 eV, so S = ln Z + ⟨ΔE⟩/kT = 0.000 + 0.000 = 0.000 k for the cell, against ln 15 = 2.708 k for a random arrangement.

At 900 K, kT = 0.07756 eV. For F3, the 9 largest terms g exp(−ΔE/kT), with ΔE in eV for the cell of 54 atoms above its lowest ordering, and g the number of arrangements that an ordering stands for:
1 × exp(−0.0000/0.07756) = 1
2 × exp(−0.3580/0.07756) = 0.01978
2 × exp(−0.3602/0.07756) = 0.01922
2 × exp(−0.3613/0.07756) = 0.01897
2 × exp(−0.4554/0.07756) = 0.005636
2 × exp(−0.6767/0.07756) = 0.0003247
1 × exp(−0.6717/0.07756) = 0.0001733
2 × exp(−0.7697/0.07756) = 9.797e-05
1 × exp(−0.7821/0.07756) = 4.174e-05
Z = 1.064, so F = −kT ln Z = -0.0048 eV for the cell, or -0.09 meV/atom. The mean ΔE is 0.0224 eV, so S = ln Z + ⟨ΔE⟩/kT = 0.062 + 0.289 = 0.351 k for the cell, against ln 15 = 2.708 k for a random arrangement.

For F3 against temperature: the mean energy and the free energy of the arrangements (meV/atom above the lowest state, without vibrations), their entropy and heat capacity (k per atom), the lowest ordering's share, and the Warren–Cowley parameters of nearest shared sites (Si-Ti), which are negative where unlike neighbours are commoner than by chance. Where the atoms' sizes differ much, that shell can miss the longer bonds, and since the parameters are normalised by the overall composition they can then pass their usual bounds. An ordering's symmetry copies count as arrangements here. A random arrangement's entropy is 0.050 k per atom.
100 K: E +28.2, F +28.2, S 0.000, C 0.000, lowest 100%, α 0.81
200 K: E +28.2, F +28.2, S 0.000, C 0.000, lowest 100%, α 0.81
300 K: E +28.2, F +28.2, S 0.000, C 0.000, lowest 100%, α 0.81
450 K: E +28.2, F +28.2, S 0.000, C 0.001, lowest 100%, α 0.81
600 K: E +28.2, F +28.2, S 0.001, C 0.005, lowest 99%, α 0.81
750 K: E +28.4, F +28.2, S 0.003, C 0.014, lowest 98%, α 0.81
900 K: E +28.6, F +28.1, S 0.007, C 0.024, lowest 94%, α 0.80
1050 K: E +29.0, F +28.0, S 0.011, C 0.033, lowest 89%, α 0.79
1200 K: E +29.4, F +27.8, S 0.016, C 0.038, lowest 82%, α 0.78
1500 K: E +30.5, F +27.3, S 0.024, C 0.039, lowest 69%, α 0.76
1800 K: E +31.4, F +26.6, S 0.031, C 0.033, lowest 57%, α 0.74

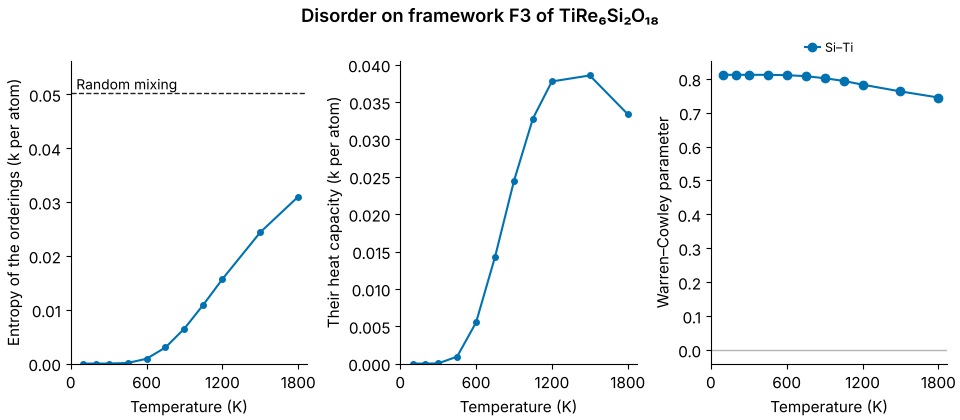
The orderings of framework F3 in equilibrium, without vibrations. Their entropy is 0.000 k per atom at 300 K and 0.007 at 900 K, against 0.050 for random mixing. A negative Warren–Cowley parameter means that unlike neighbours are commoner than by chance.

The lowest ordering of F3:
C2/m; a 4.609, b 8.003, c 27.834, α 90.0, β 93.7, γ 90.0
Ti 4i 0.334 0.000 0.590
Si 4i 0.404 0.000 0.759
Si 4i 0.532 0.000 0.080
Re 8j 0.873 0.167 0.678
Re 8j 0.936 0.167 0.839
Re 4h 0.500 0.168 0.500
Re 4g 0.000 0.167 0.000
O 8j 0.828 0.160 0.455
O 4i 0.108 0.000 0.796
O 8j 0.018 0.337 0.634
O 8j 0.298 0.155 0.883
O 8j 0.074 0.345 0.796
O 4i 0.032 0.000 0.634
O 8j 0.236 0.154 0.722
O 4i 0.674 0.000 0.548
O 4i 0.698 0.000 0.722
O 4i 0.764 0.000 0.883
O 8j 0.138 0.345 0.956
O 4i 0.172 0.000 0.956
Ti has 6 O at 1.90–2.01 Å; Re has 6 O at 1.99–2.03 Å; Si has 6 O at 1.75–1.76 Å; Re–Re contacts of 2.65–2.70 Å.
Volume 9.49 Å³/atom. Energy +28.2 meV/atom.

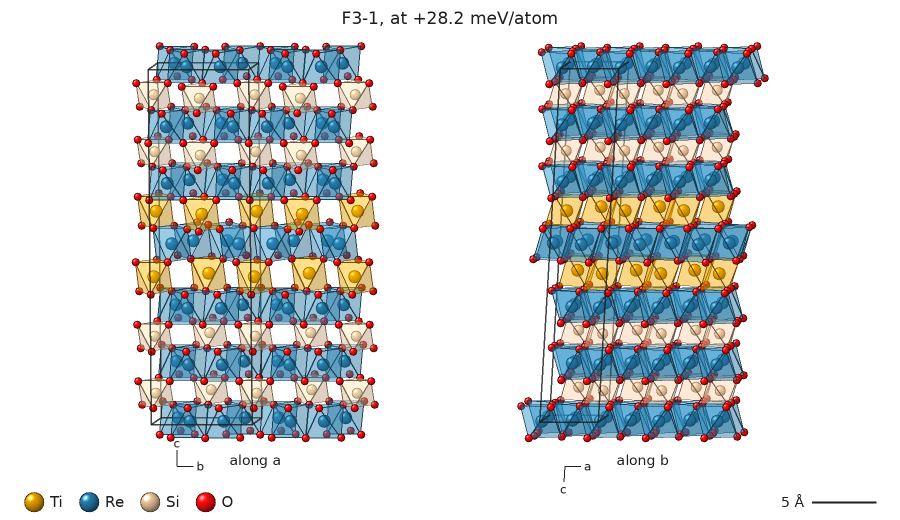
F3-1, at +28.2 meV/atom, seen along a (left) and along b (right), with its conventional cell outlined. Polyhedra are drawn round Ti, Re and Si.

The special quasirandom structure of F3, relaxed:
Cm; a 4.616, b 8.010, c 27.901, α 90.0, β 93.8, γ 90.0
Ti 2a 0.828 0.500 0.586
Ti 2a 0.033 0.500 0.083
Si 2a 0.902 0.500 0.754
Si 2a 0.167 0.500 0.410
Si 2a 0.100 0.500 0.251
Si 2a 0.966 0.500 0.915
Re 4b 0.869 0.167 0.674
Re 4b 0.934 0.167 0.835
Re 4b 0.497 0.172 0.496
Re 4b 0.068 0.166 0.171
Re 4b 0.132 0.166 0.331
Re 4b 0.998 0.166 0.995
O 4b 0.811 0.151 0.452
O 2a 0.606 0.500 0.791
O 4b 0.015 0.337 0.630
O 4b 0.168 0.160 0.542
O 4b 0.296 0.155 0.878
O 4b 0.072 0.345 0.791
O 2a 0.527 0.500 0.630
O 4b 0.233 0.154 0.718
O 2a 0.165 0.500 0.543
O 2a 0.195 0.500 0.718
O 2a 0.854 0.500 0.447
O 2a 0.262 0.500 0.878
O 4b 0.134 0.346 0.952
O 2a 0.804 0.500 0.288
O 4b 0.713 0.163 0.126
O 4b 0.431 0.154 0.214
O 4b 0.352 0.163 0.040
O 4b 0.495 0.156 0.374
O 4b 0.270 0.345 0.288
O 2a 0.723 0.500 0.126
O 2a 0.672 0.500 0.952
O 2a 0.393 0.500 0.214
O 2a 0.460 0.500 0.375
O 2a 0.342 0.500 0.040
Ti has 6 O at 1.89–2.03 Å; Re has 6 O at 1.98–2.05 Å; Si has 6 O at 1.73–1.82 Å; Re–Re contacts of 2.63–2.75 Å.
Volume 9.53 Å³/atom. Energy +34.8 meV/atom.

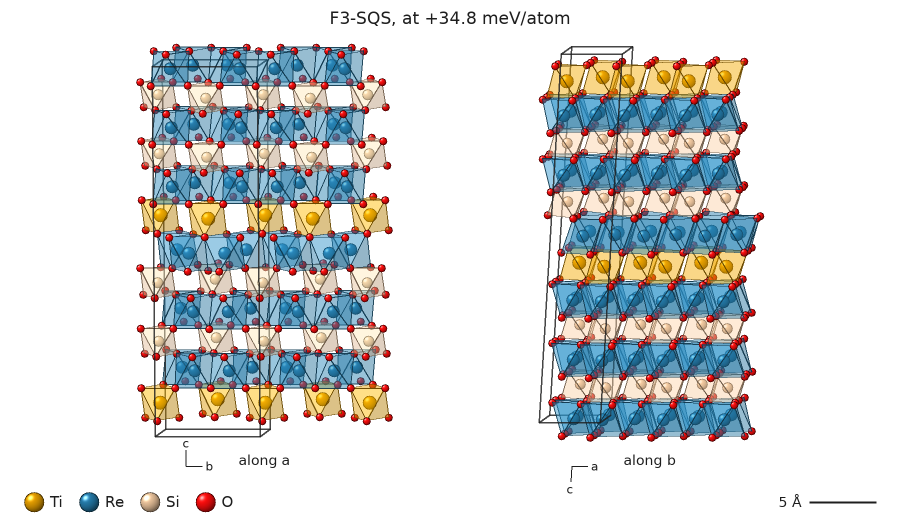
F3-SQS, at +34.8 meV/atom, seen along a (left) and along b (right), with its conventional cell outlined. Polyhedra are drawn round Ti, Re and Si.

## Competing phases

111 phases of these elements were relaxed in the same potential. They are known or predicted structures, some with an element swapped. The lowest mixture of them with the composition TiRe6Si2O18, by shares of the atoms, with formation energies in eV per atom:
0.6667 of ReO2 (Pbcn), -1.5116
0.2222 of SiO2 (P3221), -3.1489
0.1111 of TiO2 (Pbcn), -3.2262
The mixture's formation energy is -2.0660 and that of the lowest state of TiRe6Si2O18 is -2.0099 eV per atom, so the crystal lies 56.1 meV/atom above the mixture at 0 K, without zero-point energy. At 0 K in this potential, TiRe6Si2O18 is unstable against decomposition into ReO2, SiO2 and TiO2. A competing phase that the list lacks would raise that height.

Other phases, with the space group that each started in, its formation energy in eV per atom and its height in meV per atom above that mixture's plane, which isn't unique, as the mixture has fewer phases than elements:
ReO3 (R-3c) -1.538, 0
TiO2 (Pbca) -3.225, +1
SiO2 (C2/c) -3.147, +2
TiO2 (I41/amd) -3.224, +2
TiO2 (C2/m) -3.219, +8
SiO2 (I-42d) -3.139, +10
TiSi2O6 (C2/c) -3.143, +32
TiSi2O6 (Pbca) -3.139, +36
TiSi2O6 (Pbca) -3.092, +82
Ti9O17 (P-1) -3.200, +88
Re2O7 (P212121) -1.448, +98
Ti8O15 (P-1) -3.197, +99
Ti7O13 (P-1) -3.194, +113
Re2O7 (Pbca) -1.428, +118
Ti6O11 (P-1) -3.187, +134
ReO2 (I4/m) -1.375, +137
Ti6O11 (C2/m) -3.170, +151
Re2O7 (Cmc21) -1.388, +158
Ti5O9 (P-1) -3.178, +164
Ti4O7 (P-1) -3.162, +210
Ti4O7 (P-1) -3.086, +287
Ti3O5 (C2/m) -3.138, +289
Ti3O5 (C2/c) -3.135, +292
Ti13O22 (Cmce) -3.114, +296
Ti3O5 (C2/m) -3.123, +304
Ti3O5 (Cmcm) -3.114, +314
Ti11O18 (P1) -3.108, +340
Ti8O13 (R-3) -3.089, +367
Ti5O8 (P1) -3.105, +369
Ti19O30 (P1) -3.100, +388
Ti2O3 (Pnma) -3.106, +442
Ti2O3 (R-3c) -3.094, +454
Ti2O3 (Immm) -3.080, +468
Ti2O3 (P21/m) -3.035, +513
Ti3O4 (I4/mmm) -2.955, +732
Ti10O13 (C2/m) -2.934, +782
Ti4O5 (I4/m) -2.890, +872
Ti6O7 (C2/m) -2.832, +1013
TiO (P-62m) -2.731, +1299
Re (P63/mmc) 0.000, +1301
Re (R-3m) 0.022, +1323
Re (P63/mmc) 0.028, +1330
TiO (C2/m) -2.688, +1342
TiO (P-6m2) -2.659, +1372
Re (Fm-3m) 0.081, +1382
O2 (C2/m) 0.000, +1617
O2 (P41212) 0.000, +1617
Re7Si (Cmcm) -0.026, +1889
Ti5Re24 (I-43m) -0.198, +1990
Ti3O2 (R-3c) -2.191, +2322
TiRe3 (Immm) -0.219, +2368
Ti5Re11 (Pm-3m) -0.320, +2589
TiRe2 (I4/mmm) -0.331, +2684
Re2Si (C2/m) -0.227, +2711
Ti3Re5 (Im-3m) -0.375, +2856
Ti2O (P-3m1) -1.935, +2900
Ti2O (Pnnm) -1.930, +2905
Ti2O (Pbcn) -1.925, +2911
Ti2O (P312) -1.894, +2942
Ti2Re3 (P4/mmm) -0.304, +3054
Ti3Re4 (R-3) -0.377, +3129
Ti5O2 (C2/c) -1.660, +3406
TiRe (Imma) -0.399, +3474
ReSi (P213) -0.269, +3489
TiRe (Pm-3m) -0.347, +3526
Ti3O (P-31c) -1.492, +3746
Ti3O (P312) -1.488, +3750
Ti3O (R32) -1.476, +3762
Ti3O (R-3c) -1.473, +3765
Ti5Re4 (P-3m1) -0.351, +3808
Ti3SiO (Cmcm) -1.524, +3909
TiReSi (P-62m) -0.706, +3948
Re4Si7 (Cm) -0.382, +4045
Re4Si7 (Cm) -0.314, +4113
Re4Si7 (P-4c2) -0.305, +4122
Re4Si7 (Pcca) -0.305, +4122
Ti4O (R-3) -1.191, +4288
Ti2Re (P-3m1) -0.272, +4458
Ti5Si3O (P63/mcm) -1.236, +4595
Ti5O (C2/c) -0.995, +4645
Ti6O (P-31c) -0.873, +4883
Ti6O (P-31m) -0.865, +4890
Ti3Re (Immm) -0.212, +4947
Ti3Re (Fm-3m) -0.138, +5021
Ti5Si4 (P41212) -0.738, +5604
Ti5Si4 (Pnma) -0.735, +5607
TiSi (Pnma) -0.708, +5621
Ti5Si3 (P63/mcm) -0.730, +5628
Ti3Si2 (P4/mbm) -0.717, +5635
Ti6Si5 (Ibam) -0.696, +5644
Ti2Si (I4/mcm) -0.641, +5727
TiSi2 (Cmcm) -0.496, +5794
TiSi2 (Fddd) -0.490, +5800
Ti3Si (P42/n) -0.468, +5919
Ti3Si (I-4) -0.464, +5923
Ti3Si (Cmcm) -0.422, +5966
Ti5Si (R32) -0.252, +6154
Si (Fd-3m) 0.000, +6213
Si (P63/mmc) 0.014, +6227
Si (P63/mmc) 0.103, +6316
Ti (P63/mmc) 0.000, +6445
Ti (P6/mmm) 0.010, +6455
Ti (Fm-3m) 0.069, +6514

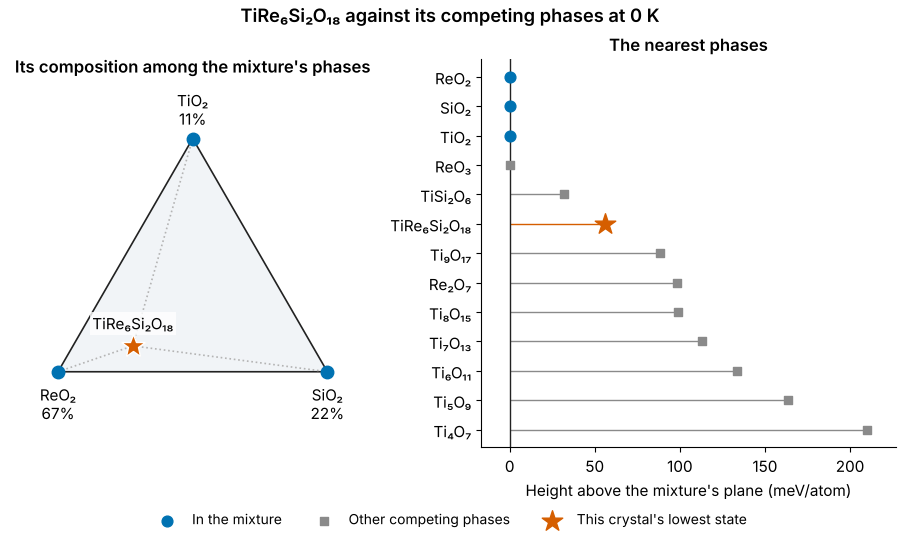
At 0 K the lowest state of TiRe6Si2O18 lies 56.1 meV/atom above the lowest mixture of the competing phases that were tried, which by shares of the atoms is 67% ReO2, 22% SiO2 and 11% TiO2. On the right, the lowest form of each nearby phase is set against a plane through the mixture's energies. With fewer phases than elements that plane isn't unique, so the other phases' heights depend on its choice.

## The polymorphs against temperature

A polymorph is one ordered structure, or one framework with all its orderings, and states of nearly the same structure count as one. Its free energy is its static energy, with the free energy of its own orderings if it has any, plus harmonic vibrations, which for a framework are interpolated between those of up to three orderings. The symmetry copies of a framework's lowest ordering don't count as entropy in it. Polymorphs don't mix: at each temperature the crystal takes the one of lowest free energy. The harmonic estimate flatters floppy frameworks, above all when hot, and knows nothing of melting. Orderings are worked out for only a few frameworks at most, so any other polymorph has no entropy of mixing, and its free energy is an upper bound.

The polymorphs in order of free energy at 300 K, with the space group (at a tolerance of its own, so it can differ from the other tables') and the volume in Å³/atom of the lowest state, and the energy in meV per atom above the products: static, and then the free energy at 100, 300, 600 and 900 K:
S1, P-31m, 9.46: +56.1; +58.5, +61.5, +67.6, +73.7 (orderings of one framework, which takes in F1)
S8, P63/mcm, 9.50: +73.5; +76.5, +79.6, +86.1, +92.6
S10, P-31m, 9.49: +74.0; +76.9, +80.1, +86.5, +93.0
F2, R3, 9.51: +77.6; +79.7, +82.2, +87.3, +92.4 (orderings of one framework)
S37, P31m, 9.62: +86.6; +86.6, +88.8, +92.9, +96.9
F3, C2/m, 9.49: +84.3; +86.5, +89.2, +94.8, +100.2 (orderings of one framework)
S33, P31m, 9.48: +84.8; +87.1, +90.1, +96.2, +102.3
S38, P2, 9.56: +87.1; +87.7, +90.1, +94.8, +99.4
S34, Cm, 9.54: +85.6; +87.8, +90.6, +96.4, +102.2
S35, Cm, 9.50: +85.8; +87.8, +90.7, +96.5, +102.3
S42, P1, 9.56: +88.7; +89.2, +91.6, +96.2, +100.8
S41, P1, 9.51: +88.5; +89.8, +92.5, +97.8, +103.0
S39, P31m, 9.48: +87.2; +89.5, +92.6, +98.7, +104.8
S57, P31m, 9.78: +94.9; +93.2, +95.0, +97.9, +100.4

Would TiRe6Si2O18 split into other compounds? At each temperature in K, its lowest polymorph, that polymorph's free energy in meV per atom above the products', so that it splits where this is positive, and the reaction:
0 (static): S1, +56.1; TiRe6Si2O18 → 6 ReO2 + 2 SiO2 + TiO2
100: S1, +58.5; TiRe6Si2O18 → 6 ReO2 + 2 SiO2 + TiO2
200: S1, +59.8; TiRe6Si2O18 → 6 ReO2 + 2 SiO2 + TiO2
300: S1, +61.5; TiRe6Si2O18 → 6 ReO2 + 2 SiO2 + TiO2
450: S1, +64.5; TiRe6Si2O18 → 6 ReO2 + 2 SiO2 + TiO2
600: S1, +67.6; TiRe6Si2O18 → 6 ReO2 + 2 SiO2 + TiO2
750: S1, +70.6; TiRe6Si2O18 → 6 ReO2 + 2 SiO2 + TiO2
900: S1, +73.7; TiRe6Si2O18 → 6 ReO2 + 2 SiO2 + TiO2

In this potential, at 100, 200, 300, 450, 600, 750 and 900 K TiRe6Si2O18 is unstable, and would split into ReO2, SiO2 and TiO2. The products are the lowest mixture of the competing phases at each temperature, as ordered harmonic solids or ideal gases at 1 bar. There are no liquids, so a temperature at which a gas appears is rough. They form no solid solutions, which flatters a hot crystal. Nothing here says how fast it would split.

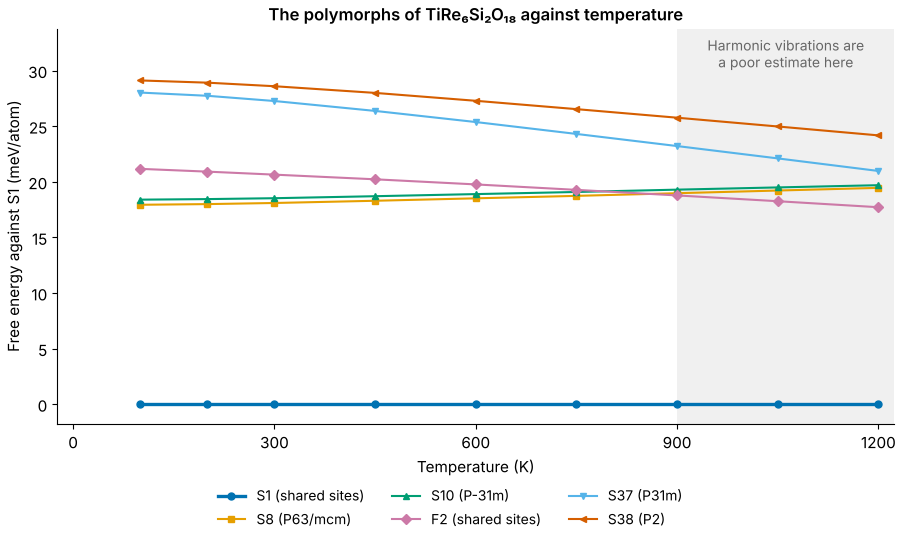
The free energies of the 6 polymorphs that come nearest to the lowest at some temperature up to 900 K, each with harmonic vibrations and any orderings of its own. The lowest is S1 from 100 to 900 K. The next is S8 at 300 K, 18.1 meV/atom higher, and F2 at 900 K, 18.8 meV/atom higher.

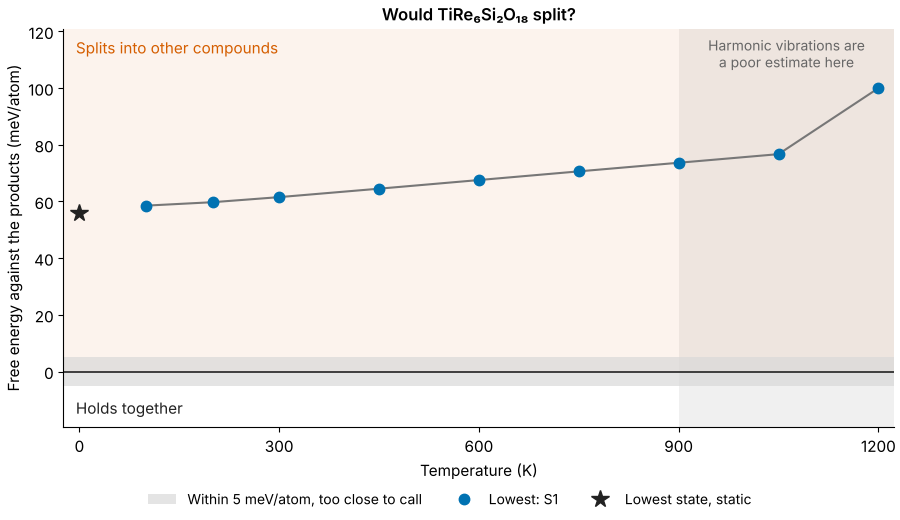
The free energy of the lowest polymorph against the lowest products at each temperature, in the learned potential with harmonic vibrations on both sides. It lies at +61.5 meV/atom at 300 K and +73.7 at 900 K. The products are ReO2, SiO2 and TiO2 at 300 K, and the same at 900 K. By 1200 K they are Re, SiO2, TiO2 and Re2O7 gas. They form no solid solutions, and nothing is allowed to melt.
